# The electronic structure of CaCu5P4O16, state by state (part 1 of 2)

The nominal charges in CaCu5P4O16 are Ca +2, Cu +2, P +5 and O -2. A search with a learned interatomic potential found its low states, of which a few were chosen to stand for the rest. The states were relaxed in DFT (VASP 6.6.1, r²SCAN+rVV10, PAW, a cutoff of 600 eV, no spin-orbit coupling and no U), keeping their symmetry. They were picked by the potential's energies, as the lowest states of the close polymorphs and of some unlike ones, with samples of the orderings, so some low states are left out. The relaxations used a coarser k-mesh than the final energies and bands. Spins started parallel, so other magnetic orders weren't tried here. A structure is given by its space group, its conventional cell in Å and degrees, and one atom of each site, with its Wyckoff position and fractional coordinates. Wave vectors and meshes refer to the primitive cell that was calculated, which isn't always the one printed. An atom's neighbours are those within 1.2 times the distance of its nearest, with each distance scaled by the two atoms' covalent radii, and any within the sum of those radii.

F1-1, one ordering of polymorph F1, has 26 atoms in the cell that was calculated.
Its relaxation, from the learned potential's structure, with the volume in Å³/atom, the pressure in GPa, the largest force in eV/Å and the energy in meV/atom above the last step's:
11.125 +0.64 0.267 +0.52
11.095 -0.14 0.039 0.00
Relaxed:
P-1; a 4.943, b 6.290, c 9.300, α 93.0, β 90.6, γ 92.4
Ca 1g 0.000 0.500 0.500
Cu 2i 0.038 0.333 0.884
Cu 2i 0.467 0.142 0.375
Cu 1d 0.500 0.000 0.000
P 2i 0.998 0.159 0.182
P 2i 0.495 0.347 0.696
O 2i 0.909 0.200 0.335
O 2i 0.608 0.320 0.844
O 2i 0.946 0.347 0.086
O 2i 0.580 0.163 0.585
O 2i 0.305 0.108 0.178
O 2i 0.181 0.343 0.694
O 2i 0.395 0.447 0.370
O 2i 0.169 0.035 0.890
Ca has 6 O at 2.30–2.39 Å; Cu has 4 or 5 O at 1.91–2.24 Å; P has 4 O at 1.50–1.58 Å.
By those neighbours, no two Ca share an anion; the Cu polyhedra share corners and edges with one another and form sheets; no two P share an anion. All the bonds between cations and anions together form a three-dimensional network.

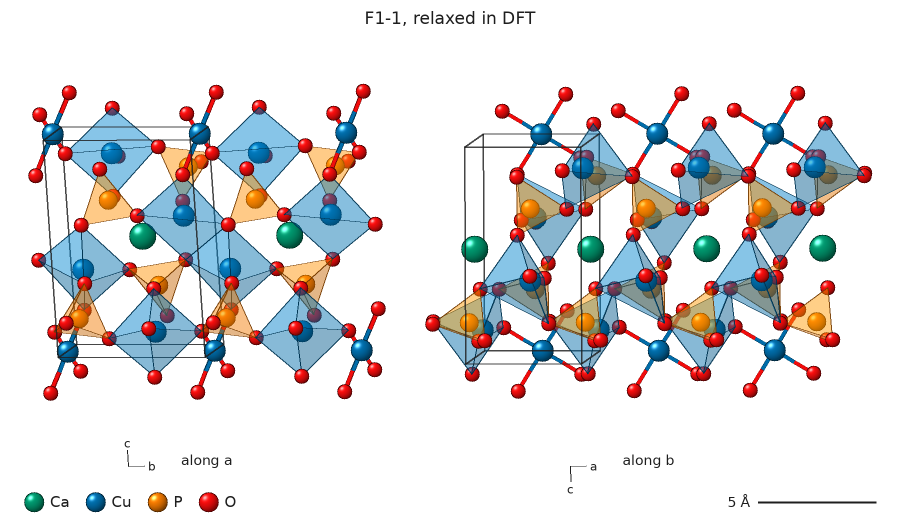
F1-1, relaxed in DFT, seen along a (left) and along b (right), with its conventional cell outlined. Polyhedra are drawn round Cu and P where four to nine neighbours enclose it, and the bonds of Ca are left out.

Volume 11.10 Å³/atom. Energy +4.5 meV/atom above DFT's lowest, where the learned potential had 0.0 above its own lowest of these.
On the final k-mesh, 5×4×3, the largest force is 0.031 eV/Å.
The gap is 0.40 eV, and the smallest direct one 0.65 eV.
The valence top lies at U_2 in the down spin, and is 65% Cu d and 32% O p. Its inverse masses along x, y and z are 0.81, 0.42 and 0.05 per electron mass.
The conduction bottom lies at V_2 in the down spin, and is 85% Cu d, 9% O p and 4% O s. Its inverse masses along x, y and z are 0.19, 1.00 and 0.51 per electron mass.
The net moment's size is 5.00 μB for the 26 atoms, with O 0.02 to 0.14 and Cu 0.69 to 0.70 in the atoms' spheres.
The relaxation and the bands in r²SCAN+rVV10 took 1896 s on 16 CPU cores (AMD EPYC).
The bands nearest the valence top, in eV from it, for the up spin:
Γ: -1.56 -1.46 -1.32 -1.24 -1.19 -0.97 -0.93 -0.82 4.12 6.37 6.50 6.59 7.11 7.40 7.48 7.65
X: -1.34 -1.28 -1.12 -1.08 -0.97 -0.64 -0.63 -0.54 5.95 6.06 6.43 6.69 6.94 7.09 7.48 7.74
Y: -1.50 -1.48 -1.31 -1.25 -1.24 -0.99 -0.98 -0.74 4.90 4.99 6.50 7.03 7.28 7.34 7.57 7.80
Z: -1.43 -1.34 -1.32 -1.18 -1.04 -0.66 -0.61 -0.52 5.45 5.92 6.60 6.88 6.97 7.19 7.32 7.65
R_2: -1.05 -0.95 -0.94 -0.85 -0.77 -0.64 -0.54 -0.37 6.24 6.51 6.84 7.02 7.12 7.18 7.34 7.67
T_2: -1.42 -1.36 -1.23 -1.21 -0.92 -0.72 -0.61 -0.55 5.68 6.15 6.36 6.43 6.73 7.12 7.40 8.20
U_2: -1.09 -0.96 -0.94 -0.87 -0.69 -0.64 -0.55 -0.32 6.24 6.54 6.82 6.84 7.07 7.14 7.40 7.80
V_2: -1.33 -1.29 -1.18 -1.08 -0.83 -0.69 -0.60 -0.59 6.24 6.32 6.41 6.71 6.77 6.80 7.40 7.52
0.5 of the way from Γ to X: -1.43 -1.38 -1.20 -1.11 -1.01 -0.88 -0.79 -0.77 4.82 6.39 6.51 6.88 6.94 7.08 7.30 7.58
0.5 of the way from Y to Γ: -1.51 -1.47 -1.32 -1.27 -1.20 -0.99 -0.95 -0.78 4.35 5.72 6.48 6.96 7.21 7.38 7.53 7.66
0.5 of the way from Γ to Z: -1.43 -1.35 -1.30 -1.22 -1.16 -0.89 -0.73 -0.66 4.59 6.41 6.69 6.76 6.89 7.18 7.27 7.81
0.5 of the way from R_2 to Γ: -1.29 -1.20 -1.15 -1.02 -0.87 -0.85 -0.80 -0.67 5.34 6.29 6.46 6.75 6.99 7.18 7.50 7.78
0.5 of the way from Γ to T_2: -1.46 -1.31 -1.28 -1.20 -1.10 -0.93 -0.77 -0.63 4.76 6.01 6.48 6.92 7.10 7.21 7.47 7.58
0.5 of the way from U_2 to Γ: -1.30 -1.22 -1.12 -1.04 -0.93 -0.83 -0.79 -0.62 5.19 6.44 6.58 6.84 6.97 7.15 7.35 7.65
0.5 of the way from Γ to V_2: -1.43 -1.35 -1.25 -1.11 -0.99 -0.88 -0.83 -0.75 4.99 6.16 6.45 6.72 7.07 7.23 7.34 7.39
The bands nearest the valence top, in eV from it, for the down spin:
Γ: -1.18 -1.13 -1.06 -1.05 -0.82 -0.78 -0.69 -0.57 0.62 0.82 0.88 0.95 1.32 4.25 6.43 6.66
X: -1.14 -1.01 -0.96 -0.88 -0.53 -0.46 -0.25 -0.20 0.62 0.65 1.01 1.24 1.32 6.00 6.20 6.46
Y: -1.18 -1.12 -1.02 -1.02 -0.96 -0.77 -0.60 -0.56 0.60 0.85 0.88 0.98 1.31 5.07 5.12 6.53
Z: -1.38 -1.11 -1.07 -0.91 -0.85 -0.74 -0.67 -0.45 0.82 1.06 1.24 1.47 1.48 5.61 6.04 6.64
R_2: -1.23 -1.14 -1.03 -0.78 -0.40 -0.37 -0.11 0.04 0.74 1.20 1.23 1.34 1.66 6.29 6.56 6.87
T_2: -1.25 -1.11 -1.10 -0.91 -0.86 -0.78 -0.66 -0.48 0.78 1.14 1.27 1.43 1.50 5.83 6.31 6.44
U_2: -1.24 -1.11 -1.07 -0.73 -0.46 -0.30 -0.13 0.04 0.76 1.08 1.30 1.34 1.69 6.29 6.59 6.86
V_2: -1.14 -1.07 -0.97 -0.72 -0.51 -0.51 -0.24 -0.20 0.45 0.92 0.93 1.24 1.27 6.27 6.44 6.47
0.5 of the way from Γ to X: -1.14 -1.11 -0.91 -0.83 -0.75 -0.66 -0.46 -0.37 0.59 0.71 0.94 1.09 1.32 4.95 6.43 6.59
0.5 of the way from Y to Γ: -1.18 -1.13 -1.07 -1.01 -0.90 -0.77 -0.62 -0.58 0.61 0.83 0.88 0.96 1.32 4.48 5.88 6.51
0.5 of the way from Γ to Z: -1.27 -1.20 -1.00 -0.94 -0.86 -0.75 -0.69 -0.51 0.81 0.86 1.06 1.22 1.44 4.72 6.47 6.79
0.5 of the way from R_2 to Γ: -1.27 -1.21 -0.96 -0.71 -0.67 -0.59 -0.40 -0.26 0.70 0.91 1.10 1.32 1.38 5.48 6.40 6.53
0.5 of the way from Γ to T_2: -1.26 -1.22 -0.96 -0.95 -0.94 -0.72 -0.66 -0.50 0.77 0.91 1.09 1.21 1.43 4.90 6.14 6.54
0.5 of the way from U_2 to Γ: -1.25 -1.22 -0.95 -0.74 -0.69 -0.60 -0.39 -0.26 0.70 0.87 1.10 1.32 1.39 5.32 6.49 6.64
0.5 of the way from Γ to V_2: -1.16 -1.11 -0.93 -0.84 -0.74 -0.62 -0.46 -0.37 0.52 0.83 0.90 1.10 1.31 5.12 6.30 6.49
The density of states per eV and atom, smeared by 0.1 eV, against the energy in eV from the valence top. An orbital's share counts only what lies in the atoms' spheres. Energies with no states are left out. Columns: total, O p, Ca d, Cu d, up, down.
-8.0: 0.08 0.04 0.00 0.00 0.07 0.01
-7.8: 0.18 0.09 0.00 0.01 0.11 0.07
-7.6: 0.33 0.17 0.00 0.02 0.22 0.11
-7.4: 0.52 0.26 0.00 0.04 0.31 0.20
-7.2: 0.58 0.30 0.00 0.04 0.32 0.26
-7.0: 0.61 0.31 0.00 0.05 0.32 0.28
-6.8: 0.62 0.32 0.00 0.05 0.29 0.33
-6.6: 0.52 0.27 0.00 0.04 0.25 0.27
-6.4: 0.53 0.28 0.00 0.04 0.23 0.30
-6.2: 0.43 0.22 0.00 0.04 0.19 0.24
-6.0: 0.34 0.17 0.00 0.05 0.16 0.18
-5.8: 0.24 0.12 0.00 0.04 0.19 0.05
-5.6: 0.32 0.16 0.00 0.06 0.24 0.08
-5.4: 0.42 0.22 0.00 0.07 0.28 0.14
-5.2: 0.48 0.25 0.00 0.07 0.28 0.20
-5.0: 0.65 0.35 0.00 0.09 0.30 0.35
-4.8: 0.78 0.43 0.00 0.10 0.36 0.43
-4.6: 0.73 0.40 0.00 0.11 0.36 0.36
-4.4: 0.71 0.39 0.00 0.11 0.32 0.39
-4.2: 0.68 0.37 0.00 0.11 0.32 0.37
-4.0: 0.64 0.35 0.00 0.11 0.31 0.33
-3.8: 0.60 0.32 0.00 0.12 0.29 0.31
-3.6: 0.60 0.30 0.00 0.15 0.32 0.28
-3.4: 0.74 0.35 0.00 0.23 0.40 0.35
-3.2: 0.89 0.37 0.00 0.34 0.49 0.40
-3.0: 0.92 0.35 0.00 0.40 0.50 0.43
-2.8: 0.97 0.35 0.00 0.45 0.48 0.49
-2.6: 1.00 0.32 0.00 0.53 0.56 0.44
-2.4: 0.99 0.30 0.00 0.55 0.66 0.33
-2.2: 1.09 0.32 0.00 0.62 0.71 0.38
-2.0: 1.18 0.36 0.00 0.67 0.60 0.58
-1.8: 1.11 0.33 0.00 0.64 0.49 0.62
-1.6: 1.14 0.37 0.00 0.62 0.51 0.63
-1.4: 0.91 0.34 0.00 0.45 0.46 0.45
-1.2: 0.86 0.33 0.00 0.42 0.42 0.44
-1.0: 0.65 0.25 0.00 0.31 0.34 0.30
-0.8: 0.58 0.22 0.00 0.28 0.29 0.28
-0.6: 0.49 0.18 0.00 0.25 0.23 0.26
-0.4: 0.28 0.09 0.00 0.16 0.06 0.21
-0.2: 0.13 0.03 0.00 0.08 0.01 0.12
0.0: 0.04 0.01 0.00 0.03 0.00 0.04
0.4: 0.02 0.00 0.00 0.01 0.00 0.02
0.6: 0.10 0.01 0.00 0.08 0.00 0.10
0.8: 0.17 0.03 0.00 0.13 0.00 0.17
1.0: 0.19 0.04 0.00 0.14 0.00 0.19
1.2: 0.24 0.05 0.00 0.16 0.00 0.24
1.4: 0.17 0.04 0.00 0.11 0.00 0.17
1.6: 0.07 0.02 0.00 0.04 0.00 0.07
1.8: 0.01 0.00 0.00 0.01 0.00 0.01
4.4: 0.01 0.00 0.00 0.00 0.00 0.00
4.6: 0.02 0.00 0.00 0.00 0.01 0.01
4.8: 0.02 0.00 0.00 0.00 0.01 0.01
5.0: 0.05 0.00 0.00 0.00 0.03 0.02
5.2: 0.03 0.00 0.00 0.00 0.02 0.02
5.4: 0.04 0.00 0.00 0.00 0.02 0.02
5.6: 0.04 0.00 0.00 0.00 0.02 0.02
5.8: 0.08 0.01 0.00 0.00 0.05 0.03
6.0: 0.12 0.01 0.01 0.00 0.06 0.06
6.2: 0.14 0.01 0.03 0.00 0.07 0.07
6.4: 0.28 0.02 0.10 0.00 0.15 0.13
6.6: 0.34 0.03 0.13 0.00 0.17 0.18
6.8: 0.33 0.03 0.11 0.00 0.18 0.16
7.0: 0.37 0.03 0.11 0.01 0.18 0.19
7.2: 0.36 0.04 0.10 0.01 0.18 0.18
7.4: 0.34 0.04 0.06 0.01 0.17 0.17
7.6: 0.29 0.03 0.03 0.00 0.14 0.15
7.8: 0.26 0.03 0.03 0.00 0.13 0.13
8.0: 0.30 0.04 0.03 0.00 0.16 0.14
8.2: 0.40 0.05 0.05 0.01 0.20 0.20
8.4: 0.44 0.06 0.06 0.01 0.23 0.21
8.6: 0.50 0.07 0.07 0.01 0.25 0.25
8.8: 0.53 0.08 0.09 0.01 0.27 0.27
9.0: 0.48 0.07 0.07 0.01 0.24 0.24
9.2: 0.47 0.08 0.06 0.01 0.24 0.23
9.4: 0.45 0.08 0.04 0.01 0.23 0.23
9.6: 0.48 0.09 0.03 0.01 0.24 0.24
9.8: 0.45 0.09 0.03 0.01 0.22 0.23
10.0: 0.51 0.10 0.04 0.01 0.27 0.24
10.2: 0.52 0.11 0.04 0.01 0.26 0.26
10.4: 0.52 0.11 0.04 0.01 0.27 0.26
10.6: 0.48 0.11 0.03 0.01 0.23 0.25
10.8: 0.41 0.09 0.02 0.01 0.20 0.21

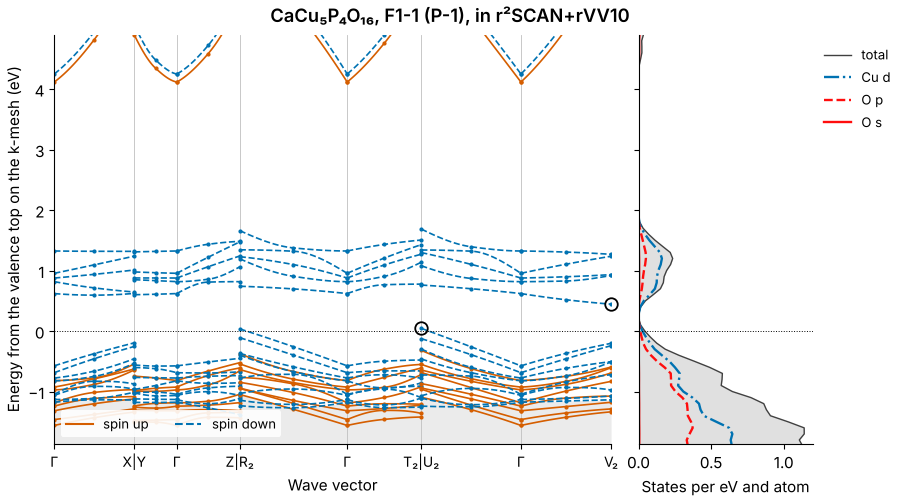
Bands and density of states of F1-1, in its cell of 26 atoms. The gap is 0.40 eV and indirect. The valence top lies at U₂ with most weight on Cu d, and the conduction bottom at V₂ with most on Cu d. Dots are calculated levels and lines join them in order of energy; only 16 bands round the valence top were kept for each spin, and any others lie in the grey areas. Rings mark the band edges.

F1-SQS, a special quasirandom structure of polymorph F1, has 52 atoms in the cell that was calculated.
Relaxed:
P1; a 7.948, b 8.183, c 10.433, α 105.1, β 106.6, γ 105.9
Ca 0.974 0.837 0.375
Ca 0.509 0.002 0.500
Cu 0.371 0.708 0.114
Cu 0.506 0.653 0.625
Cu 0.134 0.789 0.874
Cu 0.754 0.734 0.984
Cu 0.872 0.210 0.127
Cu 0.007 0.166 0.632
Cu 0.627 0.282 0.882
Cu 0.499 0.359 0.373
Cu 0.017 0.500 0.508
Cu 0.242 0.250 0.000
P 0.336 0.486 0.816
P 0.228 0.563 0.311
P 0.171 0.006 0.178
P 0.267 0.916 0.695
P 0.830 0.993 0.822
P 0.736 0.102 0.321
P 0.653 0.502 0.167
P 0.779 0.438 0.691
O 0.282 0.472 0.661
O 0.108 0.419 0.163
O 0.222 0.008 0.330
O 0.367 0.032 0.853
O 0.337 0.663 0.914
O 0.354 0.499 0.417
O 0.200 0.846 0.079
O 0.182 0.017 0.604
O 0.698 0.811 0.820
O 0.365 0.730 0.301
O 0.402 0.850 0.632
O 0.444 0.490 0.105
O 0.105 0.623 0.390
O 0.038 0.015 0.889
O 0.100 0.741 0.673
O 0.787 0.659 0.144
O 0.782 0.990 0.671
O 0.639 0.955 0.173
O 0.717 0.546 0.328
O 0.895 0.582 0.841
O 0.804 0.155 0.922
O 0.821 0.024 0.435
O 0.656 0.318 0.082
O 0.662 0.510 0.587
O 0.195 0.315 0.824
O 0.903 0.263 0.328
O 0.909 0.375 0.619
O 0.959 0.977 0.114
O 0.599 0.174 0.372
O 0.540 0.488 0.875
O 0.641 0.269 0.698
O 0.296 0.189 0.178
Ca has 6 O at 2.25–2.50 Å; Cu has 4 or 5 O at 1.89–2.28 Å (uncounted ones from 2.35); P has 4 O at 1.50–1.58 Å.
By those neighbours, the Ca polyhedra share corners with one another and form isolated groups; the Cu polyhedra share corners and edges with one another and form sheets; no two P share an anion. All the bonds between cations and anions together form a three-dimensional network.
Volume 11.18 Å³/atom. Energy +15.4 meV/atom above DFT's lowest, where the learned potential had +12.2 above its own lowest of these.
On the final k-mesh, 4×3×3, the largest force is 0.009 eV/Å.
The gap is 0.58 eV, and the smallest direct one 0.62 eV.
The valence top lies at k = (0.000, 0.000, 0.333) in the calculated cell's axes in the down spin, and is 68% Cu d and 29% O p. Its inverse masses along x, y and z are 0.35, 0.31 and 0.02 per electron mass.
The conduction bottom lies at k = (0.500, 0.333, 0.000) in the calculated cell's axes in the down spin, and is 81% Cu d and 14% O p. Its inverse masses along x, y and z are 0.10, 0.12 and 0.34 per electron mass.
The net moment's size is 8.00 μB for the 52 atoms, with O -0.05 to 0.13 and Cu -0.65 to 0.71 in the atoms' spheres.
The relaxation and the bands in r²SCAN+rVV10 took 17122 s on 16 CPU cores (AMD EPYC).

F2-1, one ordering of polymorph F2, has 52 atoms in the cell that was calculated.
Its relaxation, from the learned potential's structure, with the volume in Å³/atom, the pressure in GPa, the largest force in eV/Å and the energy in meV/atom above the last step's:
11.252 +0.48 0.272 +0.69
11.028 +1.91 0.278 +1.32
11.199 +0.01 0.124 +0.25
11.209 -0.05 0.043 +0.06
11.215 +0.13 0.026 +0.01
11.232 -0.15 0.016 +0.01
11.218 -0.05 0.011 0.00
Relaxed:
P-1; a 4.800, b 5.404, c 24.112, α 93.2, β 91.7, γ 110.7
Ca 2i 0.706 0.298 0.546
Cu 2i 0.739 0.954 0.801
Cu 2i 0.007 0.645 0.879
Cu 2i 0.726 0.664 0.044
Cu 2i 0.713 0.372 0.286
Cu 2i 0.971 0.046 0.363
P 2i 0.644 0.927 0.932
P 2i 0.370 0.364 0.825
P 2i 0.614 0.328 0.418
P 2i 0.338 0.781 0.310
O 2i 0.321 0.648 0.162
O 2i 0.768 0.583 0.119
O 2i 0.832 0.891 0.206
O 2i 0.625 0.683 0.966
O 2i 0.781 0.873 0.877
O 2i 0.156 0.819 0.037
O 2i 0.667 0.064 0.081
O 2i 0.611 0.392 0.209
O 2i 0.352 0.235 0.678
O 2i 0.792 0.173 0.634
O 2i 0.861 0.473 0.722
O 2i 0.639 0.111 0.454
O 2i 0.765 0.300 0.363
O 2i 0.229 0.407 0.547
O 2i 0.707 0.684 0.594
O 2i 0.636 0.972 0.724
Ca has 6 O at 2.25–2.56 Å; Cu has 4 O at 1.91–2.02 Å; P has 4 O at 1.51–1.57 Å.
By those neighbours, the Ca polyhedra share corners and edges with one another and form chains; the Cu polyhedra share corners and edges with one another and form isolated groups; no two P share an anion. All the bonds between cations and anions together form a three-dimensional network.

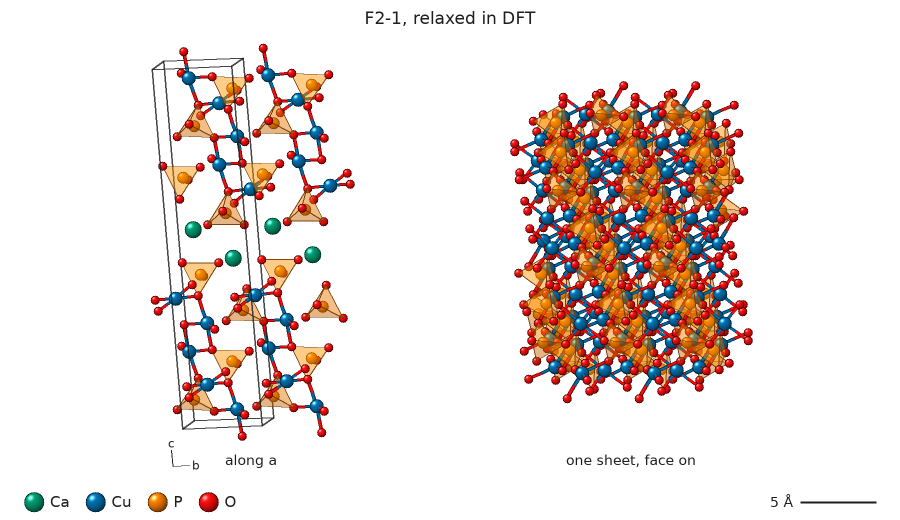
F2-1, relaxed in DFT, seen along a (left) and as one sheet, face on (right), with its conventional cell outlined. Polyhedra are drawn round P, and the bonds of Ca are left out.

Volume 11.22 Å³/atom. Energy 0.0 meV/atom above DFT's lowest, where the learned potential had +0.3 above its own lowest of these.
On the final k-mesh, 5×5×1, the largest force is 0.011 eV/Å.
The gap is 0.99 eV, and the smallest direct one 1.35 eV.
The valence top lies at k = (-0.400, 0.200, 0.000) in the calculated cell's axes in the up spin, and is 58% O p and 40% Cu d. Its inverse masses along x, y and z are 0.38, 0.37 and 0.03 per electron mass.
The conduction bottom lies at k = (0.200, 0.000, 0.000) in the calculated cell's axes in the down spin, and is 83% Cu d, 10% O p and 4% O s. Its inverse masses along x, y and z are 0.35, 0.33 and -0.08 per electron mass.
The net moment's size is 10.00 μB for the 52 atoms, with O 0.01 to 0.12 and Cu 0.66 to 0.70 in the atoms' spheres.
The relaxation and the bands in r²SCAN+rVV10 took 23395 s on 16 CPU cores (Intel(R) Xeon(R) Processor @ 2.80GHz).
The bands nearest the valence top, in eV from it, for the up spin:
Γ: -0.99 -0.72 -0.63 -0.49 -0.31 -0.29 -0.12 -0.09 4.33 4.78 4.89 5.76 6.04 6.23 6.49 6.86
X: -0.69 -0.50 -0.46 -0.46 -0.32 -0.30 -0.13 -0.12 6.24 6.45 6.57 6.69 6.75 6.80 6.99 7.06
Y: -0.99 -0.72 -0.64 -0.49 -0.32 -0.28 -0.13 -0.09 4.42 4.52 5.29 5.39 6.22 6.32 6.40 6.79
Z: -0.87 -0.66 -0.61 -0.55 -0.49 -0.49 -0.45 -0.44 6.21 6.32 6.34 6.45 6.49 6.50 6.75 6.83
R_2: -0.84 -0.82 -0.70 -0.68 -0.28 -0.26 -0.10 -0.07 6.43 6.50 6.65 6.68 6.75 6.86 6.86 6.94
T_2: -0.86 -0.68 -0.60 -0.55 -0.50 -0.49 -0.46 -0.44 6.21 6.32 6.34 6.43 6.47 6.55 6.70 6.81
U_2: -0.83 -0.82 -0.70 -0.68 -0.28 -0.26 -0.11 -0.07 6.43 6.50 6.65 6.68 6.77 6.81 6.90 6.94
V_2: -0.70 -0.49 -0.47 -0.46 -0.32 -0.30 -0.13 -0.12 6.24 6.50 6.57 6.61 6.69 6.91 7.00 7.00
0.2 of the way from Γ to X: -1.01 -0.76 -0.65 -0.50 -0.34 -0.29 -0.14 -0.06 4.48 4.90 5.03 5.84 6.11 6.27 6.52 6.85
0.4 of the way from Γ to X: -0.92 -0.81 -0.67 -0.55 -0.35 -0.32 -0.14 -0.04 4.90 5.25 5.41 6.07 6.30 6.36 6.62 6.84
0.6 of the way from Γ to X: -0.77 -0.71 -0.63 -0.56 -0.34 -0.32 -0.14 -0.06 5.47 5.76 5.90 6.36 6.43 6.55 6.84 6.91
0.8 of the way from Γ to X: -0.71 -0.55 -0.52 -0.49 -0.32 -0.30 -0.15 -0.10 6.05 6.23 6.33 6.52 6.60 6.81 6.87 7.04
0.2 of the way from Y to Γ: -0.99 -0.72 -0.64 -0.49 -0.32 -0.28 -0.13 -0.09 4.40 4.54 5.22 5.45 6.22 6.29 6.43 6.80
0.4 of the way from Y to Γ: -0.99 -0.72 -0.64 -0.49 -0.31 -0.28 -0.13 -0.09 4.37 4.60 5.13 5.55 6.20 6.24 6.46 6.81
0.6 of the way from Y to Γ: -0.99 -0.72 -0.64 -0.49 -0.31 -0.29 -0.12 -0.09 4.35 4.67 5.03 5.64 6.13 6.23 6.48 6.83
0.8 of the way from Y to Γ: -0.99 -0.72 -0.63 -0.49 -0.31 -0.29 -0.12 -0.09 4.33 4.74 4.94 5.72 6.07 6.23 6.49 6.85
0.2 of the way from Γ to Z: -1.00 -0.74 -0.63 -0.49 -0.32 -0.30 -0.15 -0.12 4.45 4.87 5.00 5.81 6.10 6.23 6.53 6.89
0.4 of the way from Γ to Z: -0.99 -0.76 -0.63 -0.48 -0.36 -0.34 -0.22 -0.19 4.79 5.12 5.31 5.97 6.22 6.31 6.62 6.96
0.6 of the way from Γ to Z: -0.95 -0.76 -0.62 -0.51 -0.42 -0.41 -0.31 -0.29 5.29 5.50 5.76 6.15 6.28 6.50 6.74 6.99
0.8 of the way from Γ to Z: -0.89 -0.71 -0.62 -0.54 -0.48 -0.46 -0.40 -0.39 5.87 5.94 6.22 6.25 6.43 6.57 6.80 6.95
0.2 of the way from R_2 to Γ: -0.85 -0.83 -0.71 -0.64 -0.31 -0.28 -0.13 -0.06 6.29 6.39 6.44 6.47 6.65 6.72 6.84 6.90
0.4 of the way from R_2 to Γ: -0.90 -0.82 -0.71 -0.60 -0.36 -0.33 -0.15 -0.05 5.67 5.85 6.07 6.37 6.38 6.53 6.69 6.86
0.6 of the way from R_2 to Γ: -0.94 -0.77 -0.69 -0.56 -0.39 -0.34 -0.15 -0.05 5.01 5.28 5.54 6.04 6.29 6.36 6.53 6.84
0.8 of the way from R_2 to Γ: -0.98 -0.73 -0.65 -0.52 -0.35 -0.30 -0.14 -0.06 4.51 4.90 5.09 5.82 6.13 6.26 6.49 6.85
0.2 of the way from Γ to T_2: -1.00 -0.74 -0.63 -0.49 -0.32 -0.30 -0.15 -0.12 4.45 4.87 5.00 5.82 6.10 6.24 6.52 6.90
0.4 of the way from Γ to T_2: -0.99 -0.76 -0.63 -0.48 -0.36 -0.35 -0.21 -0.19 4.79 5.14 5.29 6.00 6.19 6.32 6.61 6.97
0.6 of the way from Γ to T_2: -0.95 -0.76 -0.62 -0.51 -0.42 -0.41 -0.31 -0.29 5.28 5.55 5.69 6.21 6.28 6.50 6.71 6.98
0.8 of the way from Γ to T_2: -0.89 -0.71 -0.62 -0.54 -0.47 -0.47 -0.40 -0.39 5.84 6.05 6.09 6.25 6.49 6.62 6.77 6.93
0.2 of the way from U_2 to Γ: -0.86 -0.83 -0.71 -0.64 -0.30 -0.29 -0.12 -0.06 6.30 6.36 6.44 6.52 6.62 6.71 6.85 6.89
0.4 of the way from U_2 to Γ: -0.90 -0.82 -0.71 -0.60 -0.36 -0.34 -0.15 -0.05 5.66 5.90 6.02 6.36 6.42 6.50 6.70 6.88
0.6 of the way from U_2 to Γ: -0.94 -0.77 -0.68 -0.56 -0.40 -0.33 -0.15 -0.05 5.00 5.35 5.46 6.14 6.24 6.32 6.55 6.86
0.8 of the way from U_2 to Γ: -0.98 -0.73 -0.65 -0.52 -0.35 -0.30 -0.14 -0.06 4.51 4.94 5.04 5.86 6.09 6.25 6.50 6.86
0.2 of the way from Γ to V_2: -1.01 -0.76 -0.65 -0.51 -0.34 -0.29 -0.14 -0.06 4.48 4.90 5.04 5.85 6.10 6.27 6.51 6.86
0.4 of the way from Γ to V_2: -0.92 -0.81 -0.67 -0.54 -0.36 -0.30 -0.14 -0.04 4.91 5.22 5.42 6.09 6.26 6.39 6.58 6.88
0.6 of the way from Γ to V_2: -0.77 -0.71 -0.64 -0.56 -0.34 -0.32 -0.14 -0.06 5.49 5.70 5.95 6.34 6.42 6.60 6.75 6.96
0.8 of the way from Γ to V_2: -0.71 -0.54 -0.53 -0.49 -0.32 -0.30 -0.14 -0.10 6.09 6.17 6.37 6.51 6.60 6.79 6.97 7.00
The bands nearest the valence top, in eV from it, for the down spin:
Γ: -0.59 -0.56 -0.55 -0.55 -0.53 -0.53 -0.48 -0.45 1.04 1.09 1.14 1.23 1.36 1.50 1.76 1.76
X: -0.70 -0.65 -0.43 -0.41 -0.41 -0.27 -0.24 -0.23 1.09 1.25 1.42 1.55 1.58 1.59 1.62 1.65
Y: -0.59 -0.56 -0.55 -0.55 -0.53 -0.52 -0.48 -0.45 1.03 1.09 1.14 1.23 1.36 1.50 1.76 1.77
Z: -0.74 -0.68 -0.61 -0.59 -0.51 -0.45 -0.37 -0.34 1.09 1.24 1.37 1.45 1.49 1.49 1.62 1.63
R_2: -0.56 -0.53 -0.48 -0.46 -0.45 -0.40 -0.33 -0.27 1.11 1.24 1.32 1.36 1.40 1.44 1.65 1.65
T_2: -0.75 -0.68 -0.61 -0.59 -0.51 -0.46 -0.37 -0.34 1.09 1.23 1.37 1.45 1.48 1.49 1.63 1.63
U_2: -0.56 -0.54 -0.47 -0.47 -0.44 -0.41 -0.32 -0.28 1.11 1.23 1.32 1.35 1.40 1.44 1.64 1.66
V_2: -0.70 -0.65 -0.43 -0.41 -0.41 -0.27 -0.24 -0.23 1.08 1.25 1.42 1.56 1.58 1.59 1.63 1.64
0.2 of the way from Γ to X: -0.61 -0.58 -0.57 -0.56 -0.54 -0.52 -0.48 -0.46 0.99 1.10 1.19 1.24 1.37 1.51 1.74 1.76
0.4 of the way from Γ to X: -0.66 -0.66 -0.60 -0.56 -0.54 -0.45 -0.44 -0.43 0.99 1.12 1.25 1.30 1.41 1.51 1.71 1.72
0.6 of the way from Γ to X: -0.73 -0.70 -0.55 -0.51 -0.49 -0.38 -0.35 -0.33 1.05 1.18 1.32 1.39 1.48 1.49 1.67 1.68
0.8 of the way from Γ to X: -0.72 -0.67 -0.47 -0.44 -0.43 -0.30 -0.27 -0.26 1.09 1.23 1.39 1.50 1.52 1.56 1.64 1.65
0.2 of the way from Y to Γ: -0.59 -0.56 -0.55 -0.55 -0.53 -0.52 -0.48 -0.45 1.03 1.09 1.14 1.23 1.36 1.50 1.76 1.77
0.4 of the way from Y to Γ: -0.59 -0.56 -0.55 -0.55 -0.53 -0.52 -0.48 -0.45 1.03 1.09 1.14 1.23 1.36 1.50 1.76 1.77
0.6 of the way from Y to Γ: -0.59 -0.56 -0.55 -0.55 -0.53 -0.52 -0.48 -0.45 1.03 1.09 1.14 1.23 1.36 1.50 1.76 1.77
0.8 of the way from Y to Γ: -0.59 -0.56 -0.55 -0.55 -0.53 -0.53 -0.48 -0.45 1.04 1.09 1.14 1.23 1.36 1.50 1.76 1.77
0.2 of the way from Γ to Z: -0.60 -0.58 -0.57 -0.56 -0.54 -0.53 -0.47 -0.44 1.02 1.11 1.17 1.25 1.38 1.52 1.75 1.75
0.4 of the way from Γ to Z: -0.66 -0.62 -0.60 -0.59 -0.54 -0.51 -0.44 -0.41 1.01 1.14 1.24 1.30 1.41 1.53 1.72 1.73
0.6 of the way from Γ to Z: -0.71 -0.67 -0.61 -0.60 -0.53 -0.48 -0.40 -0.38 1.03 1.18 1.30 1.38 1.44 1.53 1.68 1.68
0.8 of the way from Γ to Z: -0.74 -0.68 -0.61 -0.59 -0.52 -0.46 -0.38 -0.35 1.07 1.22 1.35 1.45 1.47 1.50 1.64 1.64
0.2 of the way from R_2 to Γ: -0.57 -0.55 -0.49 -0.48 -0.46 -0.43 -0.35 -0.30 1.10 1.22 1.29 1.31 1.39 1.47 1.65 1.66
0.4 of the way from R_2 to Γ: -0.59 -0.57 -0.53 -0.51 -0.49 -0.48 -0.40 -0.36 1.07 1.18 1.23 1.24 1.37 1.50 1.67 1.68
0.6 of the way from R_2 to Γ: -0.61 -0.57 -0.55 -0.54 -0.52 -0.52 -0.45 -0.41 1.04 1.13 1.18 1.22 1.36 1.50 1.71 1.72
0.8 of the way from R_2 to Γ: -0.61 -0.56 -0.56 -0.54 -0.54 -0.53 -0.47 -0.45 1.03 1.10 1.15 1.23 1.36 1.50 1.74 1.76
0.2 of the way from Γ to T_2: -0.60 -0.58 -0.57 -0.56 -0.54 -0.53 -0.47 -0.44 1.02 1.11 1.17 1.25 1.38 1.52 1.75 1.75
0.4 of the way from Γ to T_2: -0.66 -0.62 -0.60 -0.59 -0.54 -0.51 -0.44 -0.41 1.01 1.14 1.24 1.30 1.41 1.53 1.72 1.72
0.6 of the way from Γ to T_2: -0.71 -0.67 -0.61 -0.60 -0.53 -0.48 -0.40 -0.38 1.03 1.18 1.31 1.38 1.44 1.53 1.68 1.68
0.8 of the way from Γ to T_2: -0.74 -0.68 -0.61 -0.59 -0.52 -0.46 -0.38 -0.35 1.07 1.22 1.35 1.44 1.47 1.50 1.64 1.64
0.2 of the way from U_2 to Γ: -0.57 -0.55 -0.49 -0.48 -0.46 -0.43 -0.35 -0.30 1.10 1.22 1.29 1.31 1.39 1.47 1.65 1.66
0.4 of the way from U_2 to Γ: -0.59 -0.57 -0.52 -0.51 -0.49 -0.48 -0.40 -0.36 1.07 1.18 1.23 1.24 1.37 1.50 1.67 1.68
0.6 of the way from U_2 to Γ: -0.61 -0.57 -0.55 -0.54 -0.53 -0.52 -0.45 -0.41 1.04 1.13 1.18 1.22 1.36 1.50 1.70 1.72
0.8 of the way from U_2 to Γ: -0.60 -0.56 -0.56 -0.54 -0.54 -0.52 -0.47 -0.45 1.03 1.10 1.15 1.22 1.36 1.50 1.74 1.75
0.2 of the way from Γ to V_2: -0.61 -0.58 -0.57 -0.56 -0.54 -0.52 -0.48 -0.46 0.99 1.10 1.19 1.24 1.37 1.51 1.74 1.76
0.4 of the way from Γ to V_2: -0.66 -0.65 -0.60 -0.56 -0.54 -0.45 -0.44 -0.43 0.99 1.13 1.25 1.30 1.42 1.51 1.70 1.73
0.6 of the way from Γ to V_2: -0.73 -0.70 -0.55 -0.51 -0.49 -0.38 -0.35 -0.33 1.05 1.19 1.32 1.39 1.48 1.49 1.67 1.68
0.8 of the way from Γ to V_2: -0.72 -0.67 -0.47 -0.44 -0.43 -0.30 -0.27 -0.26 1.09 1.24 1.38 1.50 1.52 1.56 1.64 1.65
The density of states per eV and atom, smeared by 0.1 eV, against the energy in eV from the valence top. An orbital's share counts only what lies in the atoms' spheres. Energies with no states are left out. Columns: total, O p, Ca d, Cu d, up, down.
-7.8: 0.04 0.02 0.00 0.00 0.04 0.00
-7.6: 0.22 0.12 0.00 0.02 0.19 0.04
-7.4: 0.42 0.22 0.00 0.03 0.24 0.18
-7.2: 0.49 0.25 0.00 0.04 0.28 0.21
-7.0: 0.44 0.22 0.00 0.04 0.23 0.21
-6.8: 0.52 0.26 0.00 0.05 0.32 0.20
-6.6: 0.60 0.31 0.00 0.05 0.29 0.32
-6.4: 0.54 0.28 0.00 0.04 0.18 0.37
-6.2: 0.46 0.24 0.00 0.04 0.21 0.24
-6.0: 0.40 0.21 0.00 0.04 0.21 0.19
-5.8: 0.43 0.23 0.00 0.05 0.24 0.19
-5.6: 0.38 0.20 0.00 0.05 0.20 0.18
-5.4: 0.32 0.16 0.00 0.05 0.20 0.11
-5.2: 0.37 0.19 0.00 0.06 0.25 0.12
-5.0: 0.47 0.25 0.00 0.07 0.31 0.16
-4.8: 0.49 0.26 0.00 0.07 0.26 0.23
-4.6: 0.62 0.33 0.00 0.10 0.26 0.36
-4.4: 0.73 0.39 0.00 0.11 0.33 0.41
-4.2: 0.70 0.38 0.00 0.10 0.35 0.35
-4.0: 0.72 0.39 0.00 0.11 0.36 0.36
-3.8: 0.68 0.37 0.00 0.11 0.33 0.36
-3.6: 0.73 0.40 0.00 0.13 0.36 0.37
-3.4: 0.70 0.37 0.00 0.15 0.37 0.34
-3.2: 0.70 0.34 0.00 0.20 0.38 0.32
-3.0: 0.78 0.35 0.00 0.26 0.42 0.36
-2.8: 0.88 0.37 0.00 0.34 0.45 0.43
-2.6: 0.90 0.33 0.00 0.40 0.46 0.43
-2.4: 1.07 0.32 0.00 0.58 0.64 0.42
-2.2: 1.05 0.31 0.00 0.59 0.65 0.40
-2.0: 1.09 0.35 0.00 0.58 0.62 0.47
-1.8: 1.19 0.37 0.00 0.66 0.63 0.56
-1.6: 1.22 0.38 0.00 0.68 0.66 0.57
-1.4: 1.06 0.35 0.00 0.56 0.52 0.53
-1.2: 1.00 0.34 0.00 0.53 0.49 0.51
-1.0: 1.04 0.36 0.00 0.55 0.48 0.56
-0.8: 0.71 0.25 0.00 0.37 0.26 0.45
-0.6: 0.61 0.21 0.00 0.32 0.21 0.40
-0.4: 0.53 0.19 0.00 0.28 0.20 0.33
-0.2: 0.22 0.10 0.00 0.10 0.14 0.08
0.0: 0.05 0.03 0.00 0.02 0.05 0.00
1.0: 0.08 0.01 0.00 0.06 0.00 0.08
1.2: 0.18 0.03 0.00 0.13 0.00 0.18
1.4: 0.22 0.04 0.00 0.15 0.00 0.22
1.6: 0.26 0.06 0.00 0.17 0.00 0.26
1.8: 0.18 0.05 0.00 0.12 0.00 0.18
2.0: 0.04 0.01 0.00 0.03 0.00 0.04
4.8: 0.02 0.00 0.00 0.00 0.02 0.00
5.0: 0.03 0.00 0.00 0.00 0.02 0.02
5.2: 0.03 0.00 0.00 0.00 0.02 0.01
5.4: 0.05 0.00 0.00 0.00 0.02 0.02
5.6: 0.03 0.00 0.00 0.00 0.01 0.02
5.8: 0.04 0.01 0.00 0.00 0.03 0.01
6.0: 0.10 0.01 0.01 0.00 0.05 0.05
6.2: 0.19 0.02 0.04 0.00 0.10 0.09
6.4: 0.26 0.02 0.07 0.00 0.13 0.14
6.6: 0.26 0.02 0.07 0.00 0.13 0.12
6.8: 0.28 0.03 0.07 0.01 0.15 0.14
7.0: 0.43 0.04 0.12 0.01 0.22 0.20
7.2: 0.40 0.04 0.09 0.01 0.20 0.20
7.4: 0.34 0.03 0.07 0.01 0.17 0.17
7.6: 0.29 0.03 0.06 0.01 0.15 0.14
7.8: 0.31 0.03 0.06 0.00 0.16 0.15
8.0: 0.40 0.04 0.11 0.01 0.20 0.20
8.2: 0.39 0.04 0.11 0.01 0.18 0.20
8.4: 0.38 0.04 0.09 0.01 0.20 0.18
8.6: 0.39 0.05 0.09 0.01 0.19 0.20
8.8: 0.38 0.05 0.07 0.01 0.20 0.19
9.0: 0.37 0.05 0.05 0.00 0.18 0.19
9.2: 0.33 0.05 0.02 0.00 0.16 0.16
9.4: 0.38 0.07 0.02 0.01 0.20 0.18
9.6: 0.45 0.08 0.02 0.01 0.23 0.22
9.8: 0.48 0.10 0.02 0.01 0.24 0.24
10.0: 0.48 0.10 0.03 0.01 0.24 0.24
10.2: 0.52 0.11 0.02 0.01 0.27 0.25
10.4: 0.59 0.13 0.02 0.01 0.30 0.29
10.6: 0.59 0.13 0.02 0.01 0.30 0.29
10.8: 0.54 0.12 0.02 0.01 0.26 0.28
11.0: 0.52 0.12 0.02 0.01 0.27 0.25
11.2: 0.50 0.12 0.02 0.01 0.24 0.26
11.4: 0.43 0.10 0.02 0.01 0.21 0.22
11.6: 0.35 0.08 0.01 0.01 0.16 0.20
11.8: 0.29 0.07 0.01 0.01 0.15 0.13
12.0: 0.35 0.08 0.01 0.01 0.17 0.18
12.2: 0.28 0.06 0.01 0.01 0.13 0.15
12.4: 0.32 0.06 0.01 0.01 0.17 0.15
12.6: 0.28 0.05 0.00 0.01 0.13 0.15
12.8: 0.21 0.03 0.00 0.01 0.10 0.11
13.0: 0.25 0.03 0.01 0.01 0.13 0.12
13.2: 0.27 0.04 0.01 0.01 0.13 0.14
13.4: 0.24 0.03 0.00 0.01 0.12 0.12
13.6: 0.23 0.03 0.00 0.01 0.12 0.11
13.8: 0.27 0.04 0.01 0.01 0.13 0.14
14.0: 0.23 0.03 0.01 0.01 0.11 0.12

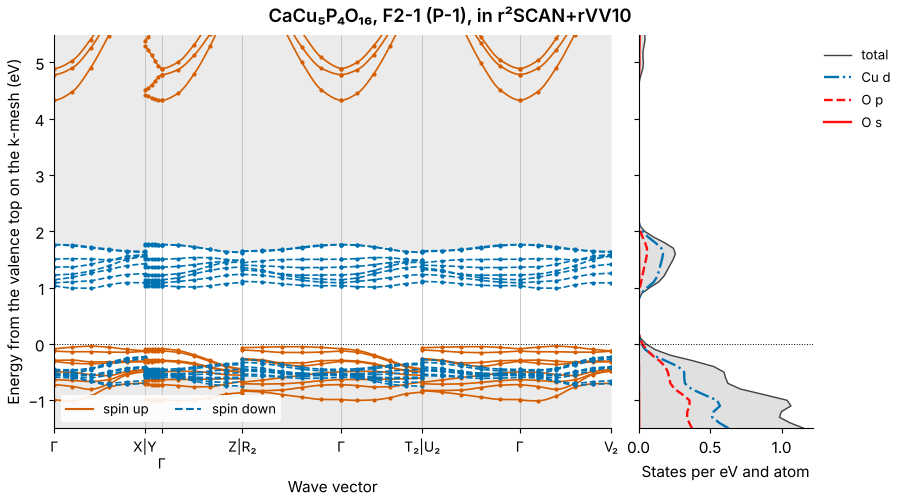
Bands and density of states of F2-1, in its cell of 52 atoms. The gap is 0.99 eV and indirect. The valence top lies at k = (-0.40, 0.20, 0.00) in the calculated cell's axes with most weight on O p, and the conduction bottom at k = (0.20, 0.00, 0.00) in the calculated cell's axes with most on Cu d. Dots are calculated levels and lines join them in order of energy; only 16 bands round the valence top were kept for each spin, and any others lie in the grey areas.

F2-2, an ordering of polymorph F2, has 52 atoms in the cell that was calculated.
Its relaxation, from the learned potential's structure, with the volume in Å³/atom, the pressure in GPa, the largest force in eV/Å and the energy in meV/atom above the last step's:
11.234 +0.47 0.297 +0.69
11.049 +1.60 0.303 +1.25
11.203 -0.03 0.110 +0.12
11.205 -0.12 0.037 0.00
Relaxed:
P1; a 4.786, b 5.390, c 24.217, α 92.8, β 91.0, γ 110.8
Ca 0.742 0.909 0.421
Ca 0.257 0.591 0.079
Cu 0.728 0.059 0.167
Cu 0.999 0.750 0.250
Cu 0.269 0.443 0.333
Cu 0.051 0.574 0.508
Cu 0.302 0.242 0.584
Cu 0.735 0.565 0.674
Cu 0.000 0.249 0.750
Cu 0.697 0.257 0.916
Cu 0.264 0.934 0.826
Cu 0.948 0.926 0.992
P 0.646 0.011 0.301
P 0.410 0.272 0.452
P 0.353 0.490 0.199
P 0.673 0.837 0.563
P 0.631 0.529 0.804
P 0.326 0.663 0.937
P 0.368 0.970 0.696
P 0.589 0.229 0.048
O 0.363 0.855 0.550
O 0.803 0.786 0.507
O 0.873 0.092 0.593
O 0.632 0.752 0.328
O 0.660 0.469 0.208
O 0.799 0.999 0.245
O 0.258 0.990 0.427
O 0.152 0.264 0.159
O 0.265 0.326 0.507
O 0.846 0.236 0.341
O 0.739 0.305 0.464
O 0.379 0.475 0.412
O 0.642 0.589 0.597
O 0.338 0.032 0.292
O 0.366 0.749 0.172
O 0.199 0.500 0.255
O 0.260 0.195 0.036
O 0.733 0.174 0.993
O 0.741 0.511 0.073
O 0.608 0.284 0.838
O 0.678 0.958 0.709
O 0.771 0.476 0.749
O 0.125 0.408 0.907
O 0.167 0.714 0.666
O 0.196 0.714 0.993
O 0.831 0.786 0.834
O 0.635 0.646 0.950
O 0.356 0.911 0.903
O 0.621 0.026 0.088
O 0.321 0.541 0.791
O 0.391 0.215 0.662
O 0.228 0.023 0.751
Ca has 7 O at 2.27–2.62 Å; Cu has 4 O at 1.91–2.02 Å; P has 4 O at 1.51–1.57 Å.
By those neighbours, the Ca polyhedra share corners with one another and form chains; the Cu polyhedra share corners and edges with one another and form isolated groups; no two P share an anion. All the bonds between cations and anions together form a three-dimensional network.

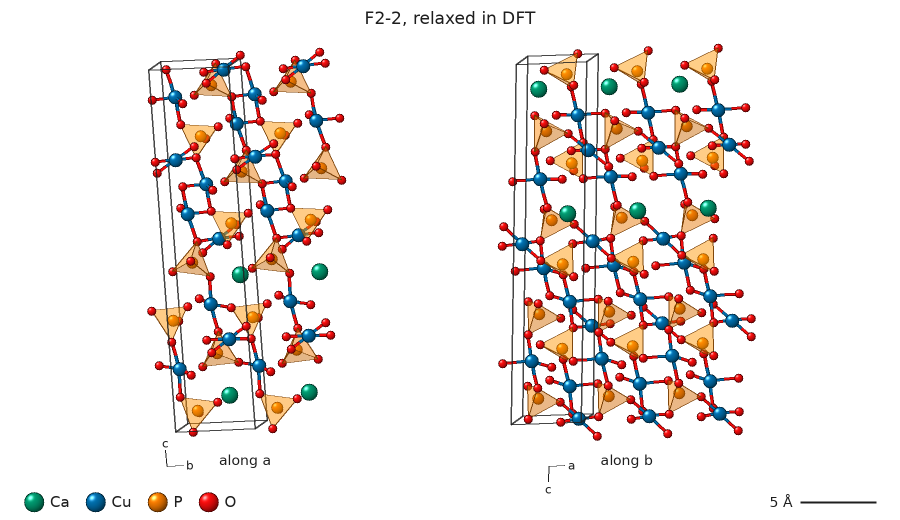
F2-2, relaxed in DFT, seen along a (left) and along b (right), with its conventional cell outlined. Polyhedra are drawn round P, and the bonds of Ca are left out.

Volume 11.20 Å³/atom. Energy +0.4 meV/atom above DFT's lowest, where the learned potential had +1.4 above its own lowest of these.
On the final k-mesh, 5×5×1, the largest force is 0.037 eV/Å.
The gap is 0.79 eV, and the smallest direct one 1.02 eV.
The valence top lies at k = (-0.400, 0.200, 0.000) in the calculated cell's axes in the up spin, and is 57% O p and 41% Cu d. Its inverse masses along x, y and z are 0.40, 0.35 and 0.00 per electron mass.
The conduction bottom lies at k = (-0.200, 0.200, 0.000) in the calculated cell's axes in the down spin, and is 78% Cu d, 17% O p and 3% O s. Its inverse masses along x, y and z are 0.18, 0.23 and -0.03 per electron mass.
The net moment's size is 8.00 μB for the 52 atoms, with O -0.06 to 0.12 and Cu -0.67 to 0.71 in the atoms' spheres.
The relaxation and the bands in r²SCAN+rVV10 took 9293 s on 16 CPU cores (AMD EPYC).
The density of states per eV and atom, smeared by 0.1 eV, against the energy in eV from the valence top. An orbital's share counts only what lies in the atoms' spheres. Energies with no states are left out. Columns: total, O p, Ca d, Cu d, up, down.
-8.0: 0.04 0.02 0.00 0.00 0.02 0.01
-7.8: 0.15 0.08 0.00 0.01 0.10 0.06
-7.6: 0.31 0.16 0.00 0.02 0.22 0.09
-7.4: 0.53 0.27 0.00 0.04 0.29 0.24
-7.2: 0.55 0.28 0.00 0.05 0.30 0.25
-7.0: 0.50 0.26 0.00 0.05 0.25 0.25
-6.8: 0.52 0.27 0.00 0.05 0.28 0.24
-6.6: 0.53 0.27 0.00 0.04 0.27 0.26
-6.4: 0.44 0.23 0.00 0.03 0.15 0.29
-6.2: 0.43 0.23 0.00 0.04 0.21 0.23
-6.0: 0.40 0.21 0.00 0.04 0.22 0.18
-5.8: 0.36 0.19 0.00 0.04 0.19 0.17
-5.6: 0.34 0.18 0.00 0.05 0.21 0.13
-5.4: 0.35 0.18 0.00 0.06 0.21 0.14
-5.2: 0.45 0.24 0.00 0.07 0.25 0.21
-5.0: 0.53 0.28 0.00 0.08 0.32 0.21
-4.8: 0.56 0.30 0.00 0.08 0.30 0.26
-4.6: 0.69 0.37 0.00 0.10 0.29 0.40
-4.4: 0.70 0.38 0.00 0.11 0.31 0.38
-4.2: 0.65 0.35 0.00 0.11 0.34 0.32
-4.0: 0.71 0.38 0.00 0.12 0.37 0.34
-3.8: 0.73 0.39 0.00 0.14 0.36 0.38
-3.6: 0.76 0.40 0.00 0.16 0.38 0.38
-3.4: 0.70 0.35 0.00 0.18 0.35 0.35
-3.2: 0.73 0.34 0.00 0.23 0.39 0.34
-3.0: 0.82 0.35 0.00 0.30 0.44 0.38
-2.8: 0.97 0.38 0.00 0.41 0.51 0.47
-2.6: 1.01 0.35 0.00 0.49 0.53 0.48
-2.4: 1.11 0.33 0.00 0.62 0.64 0.47
-2.2: 1.08 0.31 0.00 0.62 0.62 0.46
-2.0: 1.09 0.35 0.00 0.59 0.58 0.51
-1.8: 1.15 0.35 0.00 0.64 0.59 0.56
-1.6: 1.15 0.37 0.00 0.63 0.58 0.56
-1.4: 0.99 0.34 0.00 0.52 0.50 0.50
-1.2: 0.93 0.33 0.00 0.48 0.47 0.46
-1.0: 0.94 0.33 0.00 0.49 0.42 0.52
-0.8: 0.60 0.22 0.00 0.31 0.25 0.35
-0.6: 0.42 0.15 0.00 0.22 0.18 0.24
-0.4: 0.38 0.13 0.00 0.21 0.15 0.23
-0.2: 0.18 0.07 0.00 0.09 0.09 0.09
0.0: 0.04 0.02 0.00 0.02 0.03 0.00
0.8: 0.06 0.01 0.00 0.04 0.01 0.05
1.0: 0.20 0.04 0.00 0.14 0.07 0.12
1.2: 0.20 0.04 0.00 0.15 0.02 0.19
1.4: 0.15 0.03 0.00 0.11 0.00 0.15
1.6: 0.21 0.05 0.00 0.14 0.00 0.21
1.8: 0.11 0.03 0.00 0.07 0.00 0.11
2.0: 0.03 0.01 0.00 0.02 0.00 0.03
4.6: 0.03 0.00 0.00 0.00 0.02 0.01
4.8: 0.03 0.00 0.00 0.00 0.01 0.02
5.0: 0.02 0.00 0.00 0.00 0.01 0.01
5.2: 0.04 0.00 0.00 0.00 0.03 0.02
5.4: 0.06 0.01 0.00 0.00 0.03 0.04
5.6: 0.03 0.00 0.00 0.00 0.01 0.02
5.8: 0.07 0.01 0.00 0.00 0.04 0.02
6.0: 0.15 0.02 0.01 0.01 0.08 0.07
6.2: 0.16 0.02 0.01 0.01 0.08 0.08
6.4: 0.17 0.02 0.03 0.00 0.09 0.09
6.6: 0.36 0.03 0.12 0.00 0.18 0.17
6.8: 0.45 0.04 0.14 0.01 0.23 0.22
7.0: 0.40 0.04 0.09 0.01 0.20 0.20
7.2: 0.36 0.04 0.07 0.01 0.19 0.18
7.4: 0.31 0.03 0.06 0.01 0.15 0.16
7.6: 0.34 0.04 0.09 0.01 0.17 0.17
7.8: 0.41 0.04 0.11 0.01 0.21 0.20
8.0: 0.39 0.04 0.08 0.01 0.19 0.19
8.2: 0.33 0.04 0.06 0.01 0.15 0.18
8.4: 0.27 0.03 0.04 0.00 0.15 0.13
8.6: 0.37 0.05 0.07 0.00 0.19 0.18
8.8: 0.44 0.06 0.09 0.01 0.22 0.22
9.0: 0.42 0.06 0.06 0.01 0.20 0.21
9.2: 0.36 0.06 0.04 0.01 0.19 0.18
9.4: 0.43 0.08 0.03 0.01 0.22 0.21
9.6: 0.47 0.09 0.03 0.01 0.24 0.22
9.8: 0.53 0.10 0.03 0.01 0.26 0.26
10.0: 0.51 0.10 0.03 0.01 0.25 0.26
10.2: 0.49 0.10 0.03 0.01 0.25 0.24

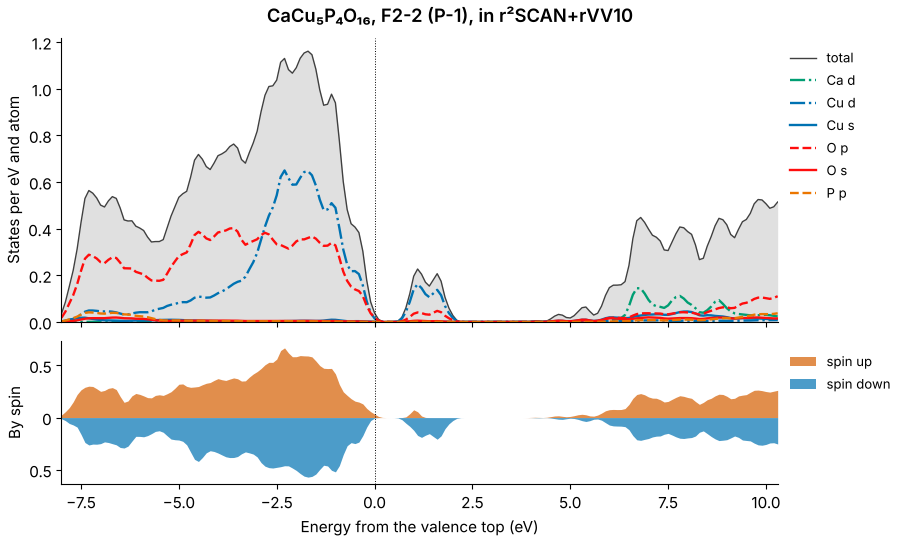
Density of states of F2-2, smeared by 0.1 eV. The gap on the k-mesh is 0.79 eV. The valence top has most weight on O p, and the conduction bottom on Cu d. No bands along a path were calculated for this cell of 52 atoms.

F2-5, an ordering of polymorph F2, has 52 atoms in the cell that was calculated.
Its relaxation, from the learned potential's structure, with the volume in Å³/atom, the pressure in GPa, the largest force in eV/Å and the energy in meV/atom above the last step's:
11.244 +0.52 0.262 +0.11
11.054 +1.66 0.261 +0.61
11.214 +0.07 0.055 -0.49
11.231 -0.24 0.024 -0.55
11.215 -0.05 0.009 -0.56
11.215 -0.02 0.101 +0.02
11.021 +1.20 0.105 +0.80
11.217 +0.09 0.014 0.00
Relaxed:
P1; a 4.789, b 5.380, c 24.272, α 92.8, β 91.0, γ 110.9
Ca 0.717 0.135 0.168
Ca 0.717 0.634 0.668
Cu 0.027 0.801 0.254
Cu 0.721 0.788 0.418
Cu 0.274 0.468 0.332
Cu 0.988 0.476 0.495
Cu 0.248 0.167 0.578
Cu 0.027 0.300 0.754
Cu 0.720 0.288 0.918
Cu 0.274 0.967 0.831
Cu 0.988 0.976 0.995
Cu 0.249 0.666 0.078
P 0.648 0.060 0.309
P 0.346 0.197 0.444
P 0.384 0.496 0.199
P 0.622 0.735 0.548
P 0.648 0.559 0.809
P 0.346 0.696 0.943
P 0.384 0.996 0.699
P 0.623 0.234 0.048
O 0.317 0.759 0.539
O 0.773 0.715 0.493
O 0.827 0.963 0.587
O 0.620 0.809 0.342
O 0.713 0.531 0.211
O 0.780 0.014 0.254
O 0.152 0.942 0.412
O 0.233 0.212 0.175
O 0.200 0.238 0.499
O 0.848 0.313 0.341
O 0.657 0.188 0.456
O 0.365 0.445 0.410
O 0.606 0.478 0.577
O 0.339 0.078 0.298
O 0.352 0.697 0.159
O 0.240 0.552 0.254
O 0.317 0.258 0.039
O 0.773 0.215 0.993
O 0.827 0.463 0.087
O 0.620 0.309 0.842
O 0.713 0.030 0.711
O 0.780 0.513 0.754
O 0.152 0.442 0.912
O 0.233 0.712 0.675
O 0.201 0.738 0.999
O 0.848 0.812 0.840
O 0.658 0.688 0.956
O 0.365 0.945 0.910
O 0.606 0.978 0.077
O 0.339 0.577 0.797
O 0.352 0.197 0.659
O 0.239 0.051 0.754
Ca has 7 O at 2.27–2.64 Å; Cu has 4 O at 1.90–2.02 Å; P has 4 O at 1.51–1.57 Å.
By those neighbours, the Ca polyhedra share corners with one another and form chains; the Cu polyhedra share corners and edges with one another and form isolated groups; no two P share an anion. All the bonds between cations and anions together form a three-dimensional network.

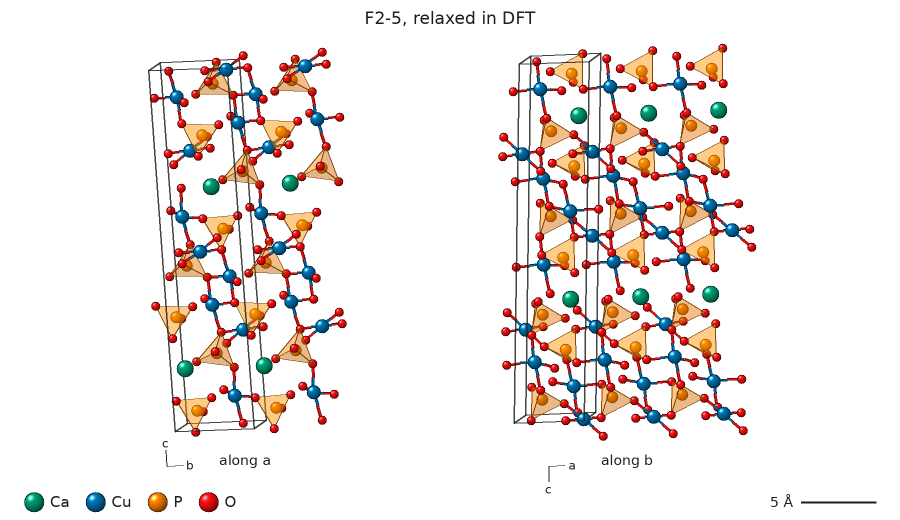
F2-5, relaxed in DFT, seen along a (left) and along b (right), with its conventional cell outlined. Polyhedra are drawn round P, and the bonds of Ca are left out.

Volume 11.22 Å³/atom. Energy +2.4 meV/atom above DFT's lowest, where the learned potential had +3.1 above its own lowest of these.
On the final k-mesh, 5×5×1, the largest force is 0.031 eV/Å.
The gap is 1.07 eV, and the smallest direct one 1.26 eV.
The valence top lies at k = (-0.400, 0.200, 0.000) in the calculated cell's axes in the up spin, and is 58% O p and 40% Cu d. Its inverse masses along x, y and z are 0.20, 0.28 and 0.00 per electron mass.
The conduction bottom lies at k = (0.200, 0.000, 0.000) in the calculated cell's axes in the down spin, and is 81% Cu d, 13% O p and 4% O s. Its inverse masses along x, y and z are 0.28, 0.24 and 0.54 per electron mass.
The net moment's size is 10.00 μB for the 52 atoms, with O 0.01 to 0.13 and Cu 0.66 to 0.70 in the atoms' spheres.
The relaxation and the bands in r²SCAN+rVV10 took 16698 s on 16 CPU cores (AMD EPYC).
The density of states per eV and atom, smeared by 0.1 eV, against the energy in eV from the valence top. An orbital's share counts only what lies in the atoms' spheres. Energies with no states are left out. Columns: total, O p, Ca d, Cu d, up, down.
-7.8: 0.01 0.00 0.00 0.00 0.01 0.00
-7.6: 0.11 0.06 0.00 0.01 0.10 0.01
-7.4: 0.29 0.15 0.00 0.02 0.20 0.10
-7.2: 0.46 0.24 0.00 0.04 0.27 0.19
-7.0: 0.54 0.27 0.00 0.05 0.32 0.21
-6.8: 0.53 0.27 0.00 0.05 0.27 0.26
-6.6: 0.55 0.28 0.00 0.05 0.28 0.27
-6.4: 0.54 0.28 0.00 0.04 0.25 0.29
-6.2: 0.48 0.25 0.00 0.04 0.16 0.32
-6.0: 0.40 0.21 0.00 0.03 0.18 0.21
-5.8: 0.41 0.22 0.00 0.04 0.24 0.18
-5.6: 0.40 0.21 0.00 0.04 0.20 0.20
-5.4: 0.34 0.18 0.00 0.05 0.20 0.15
-5.2: 0.32 0.16 0.00 0.06 0.24 0.08
-5.0: 0.41 0.22 0.00 0.06 0.27 0.14
-4.8: 0.49 0.26 0.00 0.08 0.29 0.20
-4.6: 0.58 0.31 0.00 0.09 0.29 0.29
-4.4: 0.68 0.36 0.00 0.11 0.30 0.38
-4.2: 0.75 0.40 0.00 0.11 0.35 0.40
-4.0: 0.66 0.35 0.00 0.10 0.30 0.36
-3.8: 0.67 0.36 0.00 0.12 0.34 0.33
-3.6: 0.67 0.36 0.00 0.13 0.33 0.33
-3.4: 0.74 0.39 0.00 0.16 0.40 0.34
-3.2: 0.74 0.38 0.00 0.18 0.37 0.38
-3.0: 0.72 0.35 0.00 0.21 0.37 0.35
-2.8: 0.84 0.37 0.00 0.29 0.46 0.38
-2.6: 0.91 0.37 0.00 0.37 0.47 0.44
-2.4: 1.00 0.34 0.00 0.49 0.57 0.43
-2.2: 1.13 0.34 0.00 0.62 0.69 0.44
-2.0: 1.12 0.33 0.00 0.63 0.67 0.45
-1.8: 1.12 0.34 0.00 0.62 0.61 0.51
-1.6: 1.15 0.36 0.00 0.63 0.60 0.56
-1.4: 1.15 0.37 0.00 0.63 0.57 0.58
-1.2: 1.09 0.38 0.00 0.56 0.52 0.57
-1.0: 1.00 0.37 0.00 0.50 0.51 0.49
-0.8: 0.95 0.33 0.00 0.49 0.37 0.57
-0.6: 0.65 0.23 0.00 0.33 0.21 0.44
-0.4: 0.47 0.17 0.00 0.25 0.17 0.31
-0.2: 0.38 0.15 0.00 0.18 0.20 0.17
0.0: 0.12 0.06 0.00 0.05 0.10 0.02
1.0: 0.05 0.01 0.00 0.03 0.00 0.05
1.2: 0.17 0.03 0.00 0.12 0.00 0.17
1.4: 0.18 0.03 0.00 0.13 0.00 0.18
1.6: 0.20 0.04 0.00 0.13 0.00 0.20
1.8: 0.24 0.06 0.00 0.16 0.00 0.24
2.0: 0.12 0.03 0.00 0.08 0.00 0.12
4.8: 0.01 0.00 0.00 0.00 0.01 0.00
5.0: 0.03 0.00 0.00 0.00 0.02 0.01
5.2: 0.04 0.00 0.00 0.00 0.02 0.02
5.4: 0.03 0.00 0.00 0.00 0.02 0.02
5.6: 0.04 0.00 0.00 0.00 0.02 0.02
5.8: 0.04 0.01 0.00 0.00 0.03 0.02
6.0: 0.08 0.01 0.00 0.00 0.04 0.04
6.2: 0.10 0.01 0.00 0.00 0.05 0.05
6.4: 0.13 0.02 0.01 0.00 0.07 0.06
6.6: 0.19 0.02 0.02 0.01 0.09 0.10
6.8: 0.26 0.02 0.06 0.00 0.13 0.12
7.0: 0.39 0.03 0.12 0.01 0.20 0.19
7.2: 0.47 0.04 0.13 0.01 0.24 0.23
7.4: 0.40 0.04 0.09 0.01 0.20 0.20
7.6: 0.34 0.04 0.07 0.01 0.17 0.17
7.8: 0.32 0.04 0.07 0.01 0.16 0.16
8.0: 0.40 0.04 0.11 0.01 0.21 0.20
8.2: 0.41 0.04 0.10 0.01 0.20 0.21
8.4: 0.36 0.04 0.08 0.01 0.17 0.19
8.6: 0.29 0.03 0.05 0.00 0.14 0.15
8.8: 0.28 0.04 0.04 0.00 0.15 0.13
9.0: 0.42 0.05 0.08 0.01 0.22 0.21
9.2: 0.43 0.06 0.08 0.01 0.21 0.22
9.4: 0.37 0.06 0.05 0.00 0.19 0.18
9.6: 0.43 0.08 0.03 0.01 0.23 0.20
9.8: 0.47 0.09 0.03 0.01 0.24 0.23
10.0: 0.50 0.10 0.03 0.01 0.26 0.24
10.2: 0.54 0.11 0.03 0.01 0.27 0.27
10.4: 0.51 0.11 0.03 0.01 0.26 0.25

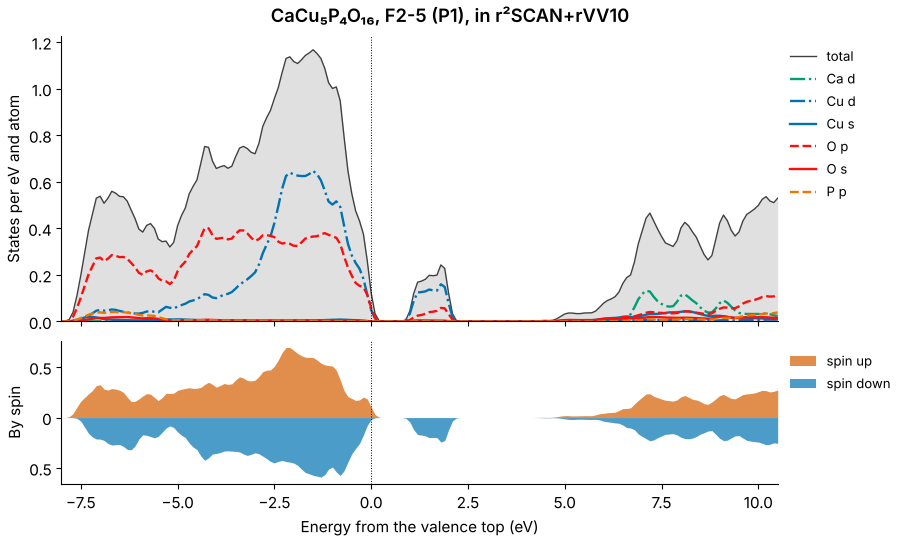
Density of states of F2-5, smeared by 0.1 eV. The gap on the k-mesh is 1.07 eV. The valence top has most weight on O p, and the conduction bottom on Cu d. No bands along a path were calculated for this cell of 52 atoms.

F2-8, an ordering of polymorph F2, has 52 atoms in the cell that was calculated.
Relaxed:
P1; a 4.883, b 5.296, c 24.024, α 92.4, β 91.4, γ 111.8
Ca 0.004 0.955 0.981
Ca 0.296 0.643 0.085
Cu 0.779 0.141 0.175
Cu 0.034 0.843 0.261
Cu 0.751 0.843 0.425
Cu 0.301 0.521 0.338
Cu 0.014 0.518 0.503
Cu 0.276 0.195 0.580
Cu 0.716 0.517 0.668
Cu 0.976 0.193 0.746
Cu 0.653 0.243 0.915
Cu 0.245 0.876 0.823
P 0.677 0.124 0.313
P 0.379 0.239 0.449
P 0.399 0.582 0.208
P 0.649 0.799 0.556
P 0.612 0.483 0.799
P 0.315 0.596 0.935
P 0.346 0.914 0.692
P 0.620 0.278 0.052
O 0.343 0.810 0.543
O 0.788 0.748 0.501
O 0.849 0.062 0.587
O 0.657 0.871 0.347
O 0.701 0.561 0.218
O 0.819 0.080 0.257
O 0.178 0.979 0.418
O 0.197 0.341 0.170
O 0.239 0.289 0.504
O 0.875 0.383 0.345
O 0.684 0.227 0.462
O 0.402 0.491 0.415
O 0.625 0.549 0.591
O 0.371 0.133 0.301
O 0.414 0.836 0.176
O 0.252 0.606 0.263
O 0.288 0.211 0.053
O 0.689 0.181 0.994
O 0.785 0.583 0.066
O 0.591 0.239 0.836
O 0.650 0.902 0.704
O 0.747 0.420 0.744
O 0.101 0.316 0.912
O 0.143 0.651 0.662
O 0.241 0.663 0.993
O 0.813 0.753 0.826
O 0.631 0.603 0.934
O 0.302 0.840 0.901
O 0.710 0.105 0.094
O 0.303 0.489 0.787
O 0.370 0.163 0.657
O 0.210 0.970 0.747
Ca has 6 or 7 O at 2.24–2.62 Å; Cu has 4 or 5 O at 1.91–2.32 Å (uncounted ones from 2.31); P has 4 O at 1.51–1.58 Å.
By those neighbours, the Ca polyhedra share corners with one another and form sheets; the Cu polyhedra share corners and edges with one another and form chains; no two P share an anion. All the bonds between cations and anions together form a three-dimensional network.
Volume 11.07 Å³/atom. Energy +11.1 meV/atom above DFT's lowest, where the learned potential had +12.2 above its own lowest of these.
On the final k-mesh, 5×5×1, the largest force is 0.033 eV/Å.
The gap is 0.91 eV, and the smallest direct one 1.01 eV.
The valence top lies at k = (0.400, 0.000, 0.000) in the calculated cell's axes in the down spin, and is 63% Cu d and 34% O p. Its inverse masses along x, y and z are 0.68, 0.07 and -0.01 per electron mass.
The conduction bottom lies at k = (0.200, 0.000, 0.000) in the calculated cell's axes in the down spin, and is 83% Cu d, 11% O p and 4% O s. Its inverse masses along x, y and z are 0.38, 0.33 and -0.19 per electron mass.
The net moment's size is 8.00 μB for the 52 atoms, with O -0.06 to 0.13 and Cu -0.66 to 0.71 in the atoms' spheres.
The relaxation and the bands in r²SCAN+rVV10 took 4790 s on 16 CPU cores (AMD EPYC).

F3-1, one ordering of polymorph F3, has 52 atoms in the cell that was calculated.
Its relaxation, from the learned potential's structure, with the volume in Å³/atom, the pressure in GPa, the largest force in eV/Å and the energy in meV/atom above the last step's:
10.909 +0.61 0.261 +0.60
10.879 -0.07 0.063 +0.06
10.882 -0.05 0.068 +0.05
10.879 -0.04 0.029 0.00
Relaxed:
P-1; a 4.827, b 5.258, c 23.849, α 90.2, β 91.9, γ 110.7
Ca 2i 0.702 0.342 0.908
Cu 2i 0.282 0.143 0.575
Cu 2i 0.798 0.155 0.661
Cu 2i 0.539 0.522 0.737
Cu 2i 0.310 0.852 0.820
Cu 1a 0.000 0.000 0.000
Cu 1g 0.000 0.500 0.500
P 2i 0.625 0.749 0.556
P 2i 0.928 0.283 0.792
P 2i 0.150 0.763 0.683
P 2i 0.369 0.712 0.943
O 2i 0.763 0.284 0.735
O 2i 0.829 0.012 0.587
O 2i 0.341 0.019 0.651
O 2i 0.854 0.798 0.696
O 2i 0.123 0.504 0.651
O 2i 0.243 0.767 0.998
O 2i 0.738 0.048 0.827
O 2i 0.234 0.264 0.784
O 2i 0.325 0.767 0.740
O 2i 0.607 0.495 0.587
O 2i 0.704 0.758 0.950
O 2i 0.325 0.781 0.541
O 2i 0.938 0.547 0.823
O 2i 0.224 0.419 0.921
O 2i 0.318 0.914 0.900
O 2i 0.221 0.261 0.501
Ca has 7 O at 2.34–2.52 Å; Cu has 4 or 5 O at 1.92–2.16 Å; P has 4 O at 1.51–1.57 Å.
By those neighbours, the Ca polyhedra share corners with one another and form chains; the Cu polyhedra share corners with one another and form isolated groups and sheets; no two P share an anion. All the bonds between cations and anions together form a three-dimensional network.

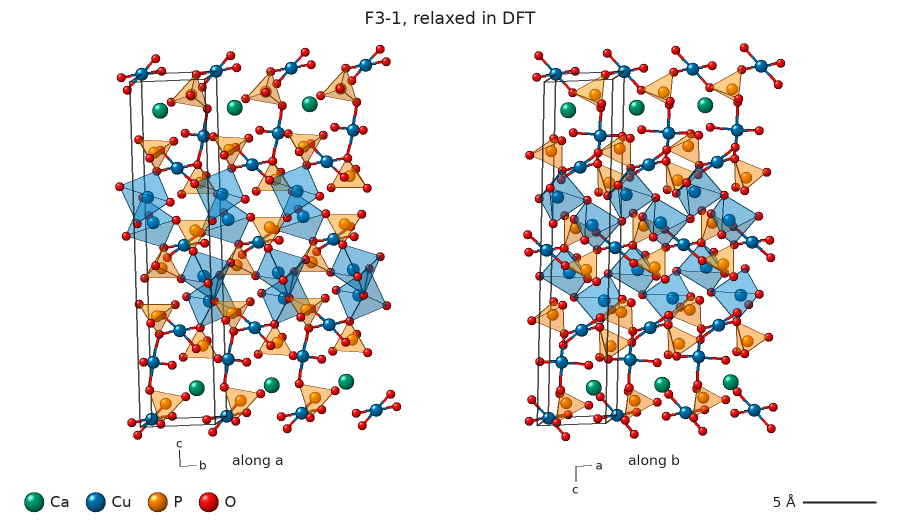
F3-1, relaxed in DFT, seen along a (left) and along b (right), with its conventional cell outlined. Polyhedra are drawn round Cu and P where four to nine neighbours enclose it, and the bonds of Ca are left out.

Volume 10.88 Å³/atom. Energy +0.8 meV/atom above DFT's lowest, where the learned potential had +5.0 above its own lowest of these.
On the final k-mesh, 5×5×1, the largest force is 0.041 eV/Å.
The gap is 1.01 eV, and the smallest direct one 1.16 eV.
The valence top lies at k = (0.000, 0.000, 0.000) in the calculated cell's axes in the up spin, and is 60% O p and 39% Cu d. Its inverse masses along x, y and z are 0.27, 0.42 and 0.29 per electron mass.
The conduction bottom lies at k = (-0.400, 0.200, 0.000) in the calculated cell's axes in the down spin, and is 82% Cu d, 12% O p and 4% O s. Its inverse masses along x, y and z are 0.42, 0.39 and 0.01 per electron mass.
The net moment's size is 10.00 μB for the 52 atoms, with O 0.01 to 0.14 and Cu 0.66 to 0.70 in the atoms' spheres.
The relaxation and the bands in r²SCAN+rVV10 took 9634 s on 16 CPU cores (AMD EPYC).
The density of states per eV and atom, smeared by 0.1 eV, against the energy in eV from the valence top. An orbital's share counts only what lies in the atoms' spheres. Energies with no states are left out. Columns: total, O p, Ca d, Cu d, up, down.
-8.0: 0.04 0.02 0.00 0.00 0.01 0.04
-7.8: 0.03 0.01 0.00 0.00 0.03 0.00
-7.6: 0.17 0.08 0.00 0.01 0.14 0.03
-7.4: 0.31 0.16 0.00 0.02 0.18 0.14
-7.2: 0.41 0.21 0.00 0.03 0.25 0.16
-7.0: 0.48 0.24 0.00 0.05 0.30 0.19
-6.8: 0.53 0.27 0.00 0.04 0.27 0.26
-6.6: 0.58 0.30 0.00 0.04 0.28 0.30
-6.4: 0.55 0.28 0.00 0.04 0.27 0.28
-6.2: 0.51 0.27 0.00 0.04 0.23 0.28
-6.0: 0.45 0.24 0.00 0.04 0.17 0.27
-5.8: 0.41 0.21 0.00 0.05 0.23 0.18
-5.6: 0.33 0.17 0.00 0.05 0.20 0.13
-5.4: 0.38 0.20 0.00 0.05 0.24 0.14
-5.2: 0.40 0.21 0.00 0.05 0.23 0.17
-5.0: 0.44 0.23 0.00 0.07 0.25 0.19
-4.8: 0.56 0.30 0.00 0.09 0.28 0.28
-4.6: 0.55 0.29 0.00 0.09 0.27 0.27
-4.4: 0.61 0.33 0.00 0.10 0.32 0.29
-4.2: 0.66 0.35 0.00 0.10 0.33 0.32
-4.0: 0.68 0.36 0.00 0.11 0.32 0.36
-3.8: 0.66 0.35 0.00 0.11 0.30 0.36
-3.6: 0.62 0.32 0.00 0.13 0.31 0.31
-3.4: 0.63 0.32 0.00 0.15 0.35 0.28
-3.2: 0.70 0.34 0.00 0.20 0.36 0.34
-3.0: 0.80 0.38 0.00 0.24 0.40 0.40
-2.8: 0.86 0.39 0.00 0.28 0.44 0.42
-2.6: 0.84 0.35 0.00 0.33 0.45 0.39
-2.4: 0.97 0.34 0.00 0.46 0.58 0.39
-2.2: 1.08 0.34 0.00 0.57 0.69 0.38
-2.0: 1.13 0.35 0.00 0.61 0.61 0.53
-1.8: 1.23 0.35 0.00 0.72 0.66 0.57
-1.6: 1.16 0.34 0.00 0.67 0.61 0.56
-1.4: 1.04 0.35 0.00 0.54 0.51 0.53
-1.2: 1.04 0.37 0.00 0.53 0.51 0.53
-1.0: 0.99 0.37 0.00 0.49 0.45 0.53
-0.8: 0.81 0.30 0.00 0.40 0.43 0.39
-0.6: 0.77 0.27 0.00 0.41 0.31 0.46
-0.4: 0.59 0.21 0.00 0.31 0.21 0.38
-0.2: 0.48 0.18 0.00 0.25 0.21 0.27
0.0: 0.16 0.07 0.00 0.07 0.10 0.06
1.0: 0.04 0.01 0.00 0.03 0.00 0.04
1.2: 0.17 0.03 0.00 0.13 0.00 0.17
1.4: 0.19 0.04 0.00 0.13 0.00 0.19
1.6: 0.21 0.05 0.00 0.14 0.00 0.21
1.8: 0.21 0.05 0.00 0.14 0.00 0.21
2.0: 0.12 0.03 0.00 0.08 0.00 0.12
2.2: 0.01 0.00 0.00 0.01 0.00 0.01
4.8: 0.01 0.00 0.00 0.00 0.01 0.00
5.0: 0.02 0.00 0.00 0.00 0.02 0.01
5.2: 0.03 0.00 0.00 0.00 0.02 0.02
5.4: 0.03 0.00 0.00 0.00 0.02 0.02
5.6: 0.04 0.00 0.00 0.00 0.02 0.02
5.8: 0.04 0.00 0.00 0.00 0.02 0.02
6.0: 0.06 0.01 0.00 0.00 0.03 0.03
6.2: 0.07 0.01 0.00 0.00 0.04 0.03
6.4: 0.13 0.02 0.01 0.00 0.07 0.06
6.6: 0.16 0.02 0.02 0.00 0.07 0.09
6.8: 0.18 0.02 0.05 0.00 0.09 0.09
7.0: 0.32 0.03 0.10 0.00 0.17 0.15
7.2: 0.38 0.03 0.11 0.01 0.21 0.18
7.4: 0.43 0.04 0.10 0.01 0.21 0.22
7.6: 0.44 0.04 0.11 0.01 0.22 0.22
7.8: 0.34 0.03 0.08 0.01 0.16 0.18
8.0: 0.40 0.04 0.10 0.01 0.21 0.19
8.2: 0.40 0.04 0.09 0.01 0.21 0.20
8.4: 0.39 0.04 0.08 0.01 0.19 0.20
8.6: 0.37 0.04 0.08 0.00 0.19 0.19
8.8: 0.40 0.05 0.11 0.00 0.20 0.21
9.0: 0.40 0.06 0.07 0.01 0.21 0.19
9.2: 0.39 0.06 0.04 0.01 0.19 0.20
9.4: 0.32 0.05 0.03 0.00 0.16 0.16
9.6: 0.41 0.08 0.03 0.01 0.22 0.18
9.8: 0.51 0.10 0.03 0.01 0.26 0.25
10.0: 0.49 0.10 0.02 0.01 0.24 0.25
10.2: 0.47 0.10 0.02 0.01 0.24 0.23
10.4: 0.53 0.11 0.03 0.01 0.27 0.27
10.6: 0.51 0.11 0.03 0.01 0.25 0.26
10.8: 0.46 0.10 0.02 0.01 0.23 0.23

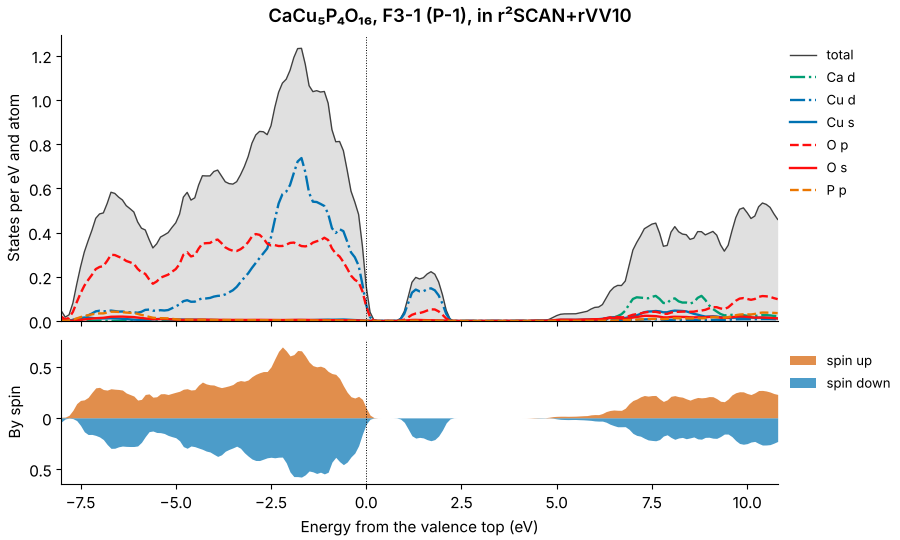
Density of states of F3-1, smeared by 0.1 eV. The gap on the k-mesh is 1.01 eV. The valence top has most weight on O p, and the conduction bottom on Cu d. No bands along a path were calculated for this cell of 52 atoms.
